# Surface energies, cleavage and equilibrium shape: Eu3Nb4CrO16, polymorph S1

The nominal charges in Eu3Nb4CrO16 are Eu +3, Nb +5, Cr +3 and O -2.

## Set-up

The slabs are cut from polymorph S1 as the search found it, since its DFT run took no relaxation step. Miller indices refer to the conventional P2/c cell with a = 19.933, b = 5.539 and c = 5.246 Å, α = 90.0°, β = 94.7° and γ = 90.0°.

A face's energy γ is what it costs to make a unit of its area, found from a slab with two faces: γ = (E_slab − N e_crystal)/2A, where the slab has N atoms and A is the area of one side. It sets which faces a crystal shows, where it cleaves, and how much small particles or thin films pay for their surface.

The many faces and cuts are ranked first in PET-OMat, an open machine-learned potential trained on PBE and PBE+U, with the D3 dispersion correction added. The faces tried are the lattice's densest planes and those whose planes of atoms lie furthest apart. Each is cut between every two planes of atoms, through a plane whose atoms can be shared between the two sides, and along the path that breaks the weakest bonds, which needn't be flat. Every slab has the crystal's own composition. The lowest cuts are relaxed with their middle held, first in their own symmetry and then after a random shake of 0.1 Å.

## The ranking in PET-OMat

| Face | Spacing of lattice planes (Å) | Widest empty space between planes of atoms (Å) | Faces of its kind, with their opposites |
| --- | --- | --- | --- |
| (100) | 19.87 | 1.32 | 2 |
| (010) | 5.54 | 0.96 | 2 |
| (110) | 5.33 | 0.31 | 4 |
| (001) | 5.23 | 0.40 | 2 |
| (1 0 −1) | 5.16 | 0.32 | 2 |
| (101) | 4.96 | 0.21 | 2 |
| (210) | 4.84 | 0.58 | 4 |
| (2 0 −1) | 4.79 | 0.22 | 2 |
| (201) | 4.48 | 0.36 | 2 |
| (3 0 −1) | 4.28 | 0.25 | 2 |
| (410) | 3.70 | 0.82 | 4 |
| (4 0 −1) | 3.76 | 0.82 | 2 |
| (401) | 3.46 | 0.81 | 2 |

For the cuts that were relaxed the program returned the following, with energies in J/m². Each relaxation has at most 90 steps, and a shake is kept only if it gains over 0.02 J/m² and 4%. A result is rejected if an atom moves over 3 Å, atoms come too close, the slab swells by 2.4 Å or its surface energy falls below −0.03 J/m², which may also drop a real reconstruction. Broken bonds are counted for one surface cell, whose area is given. A bond's cutoff is put in the widest gap among that pair's distances in the crystal, between 1.15 and 1.4 times the shortest, which gives 2.95 Å for Eu–O, 2.51 Å for Cr–O and 2.40 Å for Nb–O.

| Face | Atoms | Area (Å²) | Like sides | Broken bonds | Largest move (Å) | As cut | Relaxed | Shaken |
| --- | --- | --- | --- | --- | --- | --- | --- | --- |
| (010) | 96 | 104.2 | yes | 12 Eu–O, 4 Cr–O | 0.55 | 1.061 | 0.836 | 0.836 |
| (410) | 144 | 156.1 | yes | 4 Cr–O, 16 Nb–O, 12 Eu–O | 1.34 | 1.985 | 1.109 | 1.099 |
| (110) | 96 | 108.2 | yes | 12 Eu–O, 2 Nb–O, 2 Cr–O | 0.55 | 1.356 | 1.125 | 1.125 |
| (4 0 −1) | 144 | 153.6 | yes | 12 Eu–O, 8 Nb–O, 4 Cr–O | 0.73 | 1.776 | 1.137 | 1.137 |
| (3 0 −1) | 144 | 135.0 | yes | 12 Eu–O, 8 Nb–O, 2 Cr–O | 0.78 | 1.791 | 1.146 | 1.146 |
| (001) | 96 | 110.4 | yes | 8 Nb–O, 4 Cr–O, 12 Eu–O | 2.86 | 2.286 | 1.351 (cut to 40 steps, as more were rejected) | 1.155 |
| (001) | 96 | 110.4 | yes | 12 Eu–O, 8 Nb–O, 2 Cr–O | 1.71 | 1.890 | 1.156 | 1.156 |
| (001) | 96 | 110.4 | no | 12 Eu–O, 8 Nb–O, 2 Cr–O | 1.84 | 2.231 | 1.160 | 1.160 |
| (001) | 96 | 110.4 | yes | 8 Nb–O, 12 Eu–O, 2 Cr–O | 1.87 | 2.491 | 1.167 | 1.167 |
| (010) | 96 | 104.2 | yes | 16 Nb–O, 12 Eu–O | 0.69 | 1.699 | 1.186 | 1.170 |
| (4 0 −1) | 144 | 153.6 | no | 12 Eu–O, 9 Nb–O, 4 Cr–O | 2.32 | 2.030 | 1.194 | 1.194 |
| (101) | 96 | 116.4 | yes | 16 Eu–O, 8 Nb–O, 2 Cr–O | 1.80 | 1.952 | 1.233 | 1.233 |
| (1 0 −1) | 96 | 111.8 | yes | 12 Eu–O, 8 Nb–O, 2 Cr–O | 0.75 | 1.792 | 1.233 | 1.233 |
| (3 0 −1) | 144 | 135.0 | no | 8 Nb–O, 12 Eu–O, 3 Cr–O | 1.17 | 2.026 | 1.234 | 1.234 |
| (3 0 −1) | 144 | 135.0 | no | 8 Nb–O, 14 Eu–O, 3 Cr–O | 1.16 | 2.211 | 1.265 | 1.265 |
| (2 0 −1) | 96 | 120.5 | no | 8 Nb–O, 2 Cr–O, 12 Eu–O | 0.77 | 1.987 | 1.273 | 1.273 |
| (110) | 96 | 108.2 | yes | 6 Cr–O, 12 Eu–O | 1.07 | 1.598 | 1.278 | 1.278 |
| (2 0 −1) | 96 | 120.5 | yes | 8 Nb–O, 2 Cr–O, 12 Eu–O | 0.74 | 1.993 | 1.287 | 1.278 |
| (110) | 96 | 108.2 | yes | 16 Eu–O, 8 Nb–O | 0.68 | 1.830 | 1.313 | 1.312 |
| (2 0 −1) | 192 | 241.0 | yes | 6 Cr–O, 24 Eu–O, 16 Nb–O | 1.88 | 2.551 | 1.319 | 1.319 |
| (001) | 96 | 110.4 | no | 8 Nb–O, 12 Eu–O, 2 Cr–O | 1.85 | 2.189 | 1.324 | 1.281 |
| (1 0 −1) | 96 | 111.8 | yes | 8 Nb–O, 12 Eu–O, 2 Cr–O | 0.90 | 2.249 | 1.341 | 1.345 |
| (201) | 144 | 128.9 | yes | 8 Nb–O, 20 Eu–O, 2 Cr–O | 1.81 | 2.035 | 1.345 | 1.345 |
| (410) | 144 | 156.1 | no | 2 Nb–O, 24 Eu–O, 2 Cr–O | 0.93 | 1.786 | 1.345 | 1.339 |
| (401) | 144 | 166.7 | yes | 24 Eu–O, 10 Nb–O, 2 Cr–O | 1.10 | 1.847 | 1.347 | 1.347 |
| (210) | 96 | 119.3 | yes | 2 Nb–O, 16 Eu–O, 2 Cr–O | 0.48 | 1.589 | 1.361 | 1.361 |
| (101) | 96 | 116.4 | no | 6 Cr–O, 8 Nb–O, 12 Eu–O | 2.61 | 2.190 | 1.393 | 1.383 |
| (2 0 −1) | 96 | 120.5 | no | 8 Nb–O, 12 Eu–O, 3 Cr–O | 0.99 | 2.246 | 1.405 | 1.405 |
| (410) | 144 | 156.1 | yes | 8 Nb–O, 12 Eu–O, 2 Cr–O | 0.79 | 1.956 | 1.418 | 1.418 |
| (2 0 −1) | 192 | 241.0 | no | 24 Eu–O, 16 Nb–O, 6 Cr–O | 2.80 | 2.312 | 1.426 | 1.426 |
| (401) | 144 | 166.7 | no | 14 Nb–O, 2 Cr–O, 16 Eu–O | 2.36 | 2.256 | 1.430 | 1.430 |
| (101) | 96 | 116.4 | no | 16 Eu–O, 8 Nb–O, 2 Cr–O | 1.87 | 2.097 | 1.432 | 1.440 |
| (401) | 144 | 166.7 | no | 14 Nb–O, 2 Cr–O, 16 Eu–O | 2.43 | 2.253 | 1.433 | 1.433 |
| (210) | 192 | 238.6 | no | 20 Nb–O, 24 Eu–O, 2 Cr–O | 0.90 | 2.168 | 1.436 | 1.436 |
| (210) | 96 | 119.3 | no | 10 Nb–O, 12 Eu–O, 1 Cr–O | 0.90 | 2.168 | 1.436 | 1.436 |
| (110) | 96 | 108.2 | no | 12 Eu–O, 10 Nb–O | 2.91 | 2.490 | 1.452 (cut to 40 steps, as more were rejected) | rejected |
| (110) | 96 | 108.2 | no | 8 Nb–O, 12 Eu–O, 4 Cr–O | 2.75 | 2.662 | 1.452 | 1.452 |
| (1 0 −1) | 96 | 111.8 | yes | 12 Eu–O, 8 Nb–O, 4 Cr–O | 1.56 | 2.014 | 1.470 (cut to 40 steps, as more were rejected) | rejected |
| (4 0 −1) | 144 | 153.6 | no | 8 Nb–O, 18 Eu–O, 3 Cr–O | 2.66 | 2.209 | 1.475 | 1.475 |
| (1 0 −1) | 96 | 111.8 | no | 8 Nb–O, 16 Eu–O, 2 Cr–O | 1.89 | 2.283 | 1.480 | 1.480 |
| (210) | 96 | 119.3 | yes | 20 Eu–O, 8 Nb–O | 0.81 | 1.927 | 1.488 | 1.488 |
| (201) | 144 | 128.9 | yes | 6 Cr–O, 10 Nb–O, 12 Eu–O | 1.47 | 2.417 | 1.491 | 1.479 |
| (010) | 96 | 104.2 | no | 2 Nb–O, 12 Eu–O, 4 Cr–O | 0.63 | 1.925 | 1.500 | 1.500 |
| (210) | 96 | 119.3 | no | 10 Nb–O, 12 Eu–O, 1 Cr–O | 0.90 | 2.025 | 1.514 | 1.514 |
| (010) | 96 | 104.2 | no | 2 Nb–O, 12 Eu–O, 4 Cr–O | 0.70 | 1.940 | 1.521 | 1.521 |
| (401) | 144 | 166.7 | yes | 8 Nb–O, 32 Eu–O, 2 Cr–O | 1.09 | 2.149 | 1.539 | 1.539 |
| (201) | 144 | 128.9 | no | 12 Nb–O, 2 Cr–O, 12 Eu–O | 2.21 | 2.478 | 1.542 (cut to 40 steps, as more were rejected) | rejected |
| (110) | 96 | 108.2 | yes | 12 Eu–O, 10 Nb–O, 4 Cr–O | 1.08 | 2.724 | 1.544 | 1.544 |
| (001) | 96 | 110.4 | no | 8 Nb–O, 12 Eu–O, 2 Cr–O | 1.45 | 2.392 | 1.558 | 1.549 |
| (1 0 −1) | 96 | 111.8 | no | 8 Nb–O, 12 Eu–O, 2 Cr–O | 1.66 | 2.248 | 1.560 (cut to 40 steps, as more were rejected) | rejected |
| (210) | 192 | 238.6 | no | 24 Eu–O, 20 Nb–O, 2 Cr–O | 1.15 | 2.188 | 1.562 | 1.562 |
| (3 0 −1) | 144 | 135.0 | no | 8 Nb–O, 24 Eu–O, 2 Cr–O | 2.02 | 2.590 | 1.600 | 1.597 |
| (3 0 −1) | 144 | 135.0 | yes | 8 Nb–O, 6 Cr–O, 12 Eu–O | 0.76 | 2.330 | 1.642 | 1.642 |
| (2 0 −1) | 96 | 120.5 | yes | 8 Nb–O, 20 Eu–O, 2 Cr–O | 1.93 | 2.434 | 1.685 | 1.685 |
| (100) | 96 | 58.1 | no | 16 Eu–O | 0.63 | 2.255 | 1.727 | 1.727 |
| (100) | 48 | 29.1 | no | 8 Eu–O | 0.63 | 2.255 | 1.727 | 1.727 |
| (100) | 96 | 58.1 | yes | 16 Eu–O | 0.60 | 2.275 | 1.740 | 1.740 |
| (100) | 48 | 29.1 | yes | 8 Eu–O | 0.60 | 2.275 | 1.740 | 1.740 |
| (101) | 96 | 116.4 | no | 11 Nb–O, 12 Eu–O, 2 Cr–O | 2.27 | 2.948 | 1.749 (cut to 40 steps, as more were rejected) | rejected |
| (410) | 144 | 156.1 | yes | 32 Eu–O, 8 Nb–O | 1.94 | 2.276 | 1.750 | 1.750 |
| (1 0 −1) | 96 | 111.8 | no | 12 Eu–O, 9 Nb–O, 3 Cr–O | 1.79 | 3.043 | 1.836 | 1.836 |
| (100) | 96 | 58.1 | no | 16 Eu–O | 1.51 | 2.683 | 1.874 | 1.874 |
| (101) | 96 | 116.4 | no | 10 Nb–O, 2 Cr–O, 12 Eu–O | 1.59 | 2.822 | 1.918 (cut to 40 steps, as more were rejected) | rejected |
| (201) | 144 | 128.9 | no | 12 Nb–O, 12 Eu–O, 2 Cr–O | 1.94 | 3.217 | 1.918 | 1.914 |
| (110) | 96 | 108.2 | no | 12 Eu–O, 8 Nb–O, 1 Cr–O | 0.68 | 2.566 | 1.940 (cut to 15 steps, as more were rejected) | rejected |
| (2 0 −1) | 96 | 120.5 | yes | 8 Nb–O, 6 Cr–O, 12 Eu–O | 0.77 | 2.289 | 1.946 | 1.946 |
| (210) | 96 | 119.3 | yes | 4 Cr–O, 6 Nb–O, 12 Eu–O | 0.46 | 2.724 | 2.046 (cut to 15 steps, as more were rejected) | rejected |
| (100) | 48 | 29.1 | no | 8 Eu–O | 1.21 | 3.412 | 2.526 | 2.526 |
| (101) | 96 | 116.4 | no | 12 Eu–O, 12 Nb–O, 2 Cr–O | 0.75 | 3.678 | 2.556 (cut to 15 steps, as more were rejected) | rejected |
| (100) | 48 | 29.1 | no | 8 Eu–O | 0.52 | 3.414 | 2.752 | 2.751 |
| (101) | 96 | 116.4 | no | 12 Eu–O, 12 Nb–O, 2 Cr–O | 1.45 | 3.934 | 2.823 (cut to 40 steps, as more were rejected) | rejected |

A face's best cut is its lowest, though a tie within 5% goes to one with like sides, and then to the one with fewest atoms. The whole ranking took 11 minutes on a machine with 60 CPU cores.

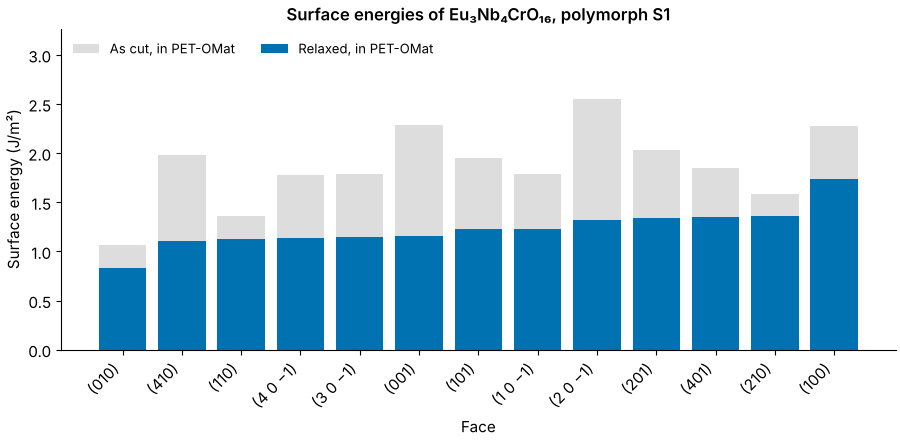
The energy of each face's best cut, before and after relaxing in PET-OMat.

## The equilibrium shape

By Wulff's construction, the shape of least surface energy for its volume has each face at a distance from the centre in proportion to its γ. A face whose plane lies outside the others' doesn't appear. Where a slab's sides differ, both get their mean energy.

| Face | γ (J/m²) | Share of the area |
| --- | --- | --- |
| (010) | 0.836 | 31% |
| (410) | 1.109 | 27% |
| (110) | 1.125 | none |
| (4 0 −1) | 1.137 | 10% |
| (3 0 −1) | 1.146 | 7% |
| (001) | 1.155 | 14% |
| (101) | 1.233 | 6% |
| (1 0 −1) | 1.233 | none |
| (2 0 −1) | 1.319 | none |
| (201) | 1.345 | none |
| (401) | 1.347 | 5% |
| (210) | 1.361 | none |
| (100) | 1.740 | none |

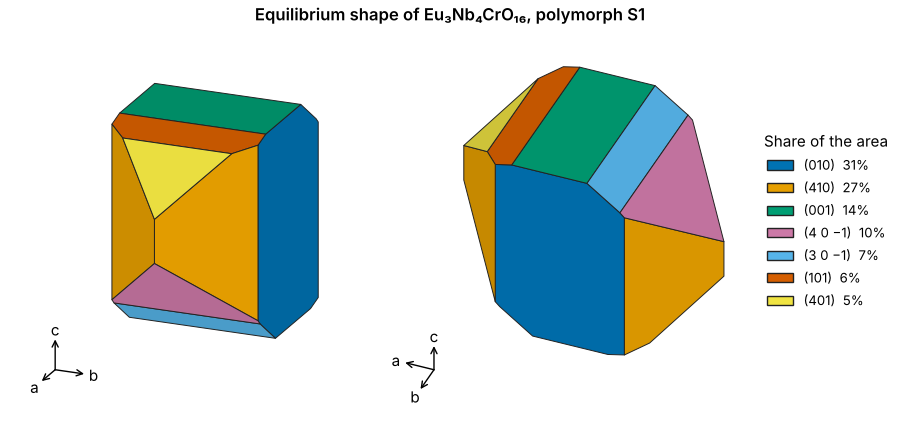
The equilibrium shape by Wulff's construction from PET-OMat's surface energies, seen from two directions. Faces that symmetry makes equal share a colour with their opposites, and the arrows are the cell's edges.

The mean over the area is Σ share × γ = 1.055 J/m², and the faces' spread about it is 15% of that. With the distances in units of γ, the shape has an area of 20.94 and a volume of 7.364, so its shape factor A/V^(2/3) is 5.53, against (36π)^(1/3) = 4.84 for a sphere. The crystal has 12.03 Å³ an atom, so a particle whose volume is that of a cube of side L has a surface energy per atom of 65.85 meV/Å² × 5.53 × 12.03 Å³/L, which is 88 meV for 5 nm, 22 meV for 20 nm and 4 meV for 100 nm.

## The slabs' thickness

Low cuts are relaxed again in PET-OMat, and then with more repeats and a deeper skin of free atoms. They aren't shaken, so they can lie above the ranking's values. It returned:

| Face | Atoms | Thickness (Å) | Energy (eV) | Crystal's energy per atom (eV) | γ (J/m²) |
| --- | --- | --- | --- | --- | --- |
| (010) | 96 | 10.12 | −894.8832 | −9.435041 | 0.8364 |
| (010) | 144 | 15.66 | −1348.1163 | −9.435041 | 0.8094 |

## Result

No slab was finished in DFT. In PET-OMat the lowest face is (010) at 0.84 J/m². Its cut breaks 12 Eu–O bonds and 4 Cr–O bonds in each surface cell. Making two such faces takes 2γ = 1.67 J/m², or 104 meV/Å². In PET-OMat the 13 faces run from 0.84 to 1.74 J/m².

By PET-OMat's energies the equilibrium crystal has the most area on (010) (31% of its area), (410) (27%) and (001) (14%), with a mean of 1.06 J/m².

## Limits

The faces are clean, in vacuum and at 0 K, and have the crystal's own composition. A rearrangement that one shake missed, a reconstruction in a larger cell, another termination or adsorbed molecules could lower them. In PET-OMat an atom moves over 2 Å on (001), which may be a reaction. DFT didn't check that, and the ranking depends on it. (010) has no DFT value, since its run didn't finish. PET-OMat's values have no error bar, and it has no explicit spins, though this crystal is a magnet.




## Warnings and later runs

These are from the report's output for this calculation, and apply here too.

Warning: each γ is only the lowest of the cuts tried, so a wider search could lower it. D3's coefficients for Cr can also jump when such an atom loses a neighbour, which may bias γ.



Further known sources of error: forms, sites, paths or phases that the search missed.
